# Isotope shifts of the vibrations: Sc3Si2As3F32, polymorph S1

The nominal charges in Sc3Si2As3F32 are Sc +3, Si +4, As +5 and F -1.

The modes are from r²SCAN+rVV10, in our DFT code.

Changing an isotope changes the masses and leaves the force constants alone, so the shifts show which atoms each line belongs to. The dynamical matrix was built again from the force constants that were calculated for the vibrations at Γ, with each of the elements below in turn given another mass, and modes were paired by the overlap of their eigenvectors. A star marks a pair whose squared overlap is under 0.7, where the new mass mixes neighbouring modes and the shift means little. The masses are physical constants.

| Element | Usual mass (amu) | Substituted mass (amu) |
| --- | --- | --- |
| Si | 28.085 | 29.974 |

| cm⁻¹ | Symmetry | Si's share (%), and shift with ³⁰Si (cm⁻¹) |
| --- | --- | --- |
| 31.4 | A | 4, -0.05 |
| 37.2 | A | 10, -0.13 |
| 42.0 | A | 4, -0.06 |
| 44.5 | A | 3, -0.04 |
| 50.2 | A | 13, -0.22 |
| 53.4 | A | 5, -0.09 |
| 57.8 | A | 6, -0.13 |
| 59.8 | A | 11, -0.21 |
| 62.1 | A | 7, -0.14 |
| 62.4 | A | 7, -0.14 |
| 66.8 | A | 7, -0.16 |
| 71.0 | A | 3, -0.08 |
| 77.8 | A | 7, -0.17 |
| 78.9 | A | 8, -0.22 |
| 83.1 | A | 7, -0.19 |
| 88.1 | A | 7, -0.22 |
| 89.3 | A | 3, -0.09 |
| 95.4 | A | 5, -0.17 |
| 97.9 | A | 6, -0.18 |
| 100.0 | A | 9, -0.30 |
| 105.1 | A | 3, -0.12 |
| 106.5 | A | 3, -0.09 |
| 113.4 | A | 1, -0.04 |
| 114.1 | A | 1, -0.06 |
| 120.0 | A | 2, -0.08 |
| 123.2 | A | 1, -0.05 |
| 131.0 | A | 3, -0.13 |
| 137.4 | A | 1, -0.04 |
| 148.1 | A | 1, -0.05 |
| 152.9 | A | 0, -0.01 |
| 153.8 | A | 1, -0.04 |
| 158.9 | A | 0, -0.02 |
| 165.7 | A | 1, -0.07 |
| 187.3 | A | 1, -0.03 |
| 190.4 | A | 0, -0.02 |
| 195.9 | A | 0, -0.01 |
| 202.8 | A | 0, 0.00 |
| 211.3 | A | 1, -0.05 |
| 223.2 | A | 0, 0.00 |
| 232.0 | A | 0, -0.02 |
| 238.5 | A | 0, 0.00 |
| 238.9 | A | 0, 0.00 |
| 242.7 | A | 0, -0.01 |
| 246.1 | A | 0, -0.01 |
| 247.0 | A | 0, 0.00 |
| 248.1 | A | 0, -0.01 |
| 253.0 | A | 0, -0.01 |
| 254.1 | A | 1, -0.06 |
| 260.9 | A | 0, -0.01 |
| 266.3 | A | 0, 0.00 |
| 272.2 | A | 0, -0.01 |
| 273.7 | A | 0, -0.02 |
| 274.8 | A | 0, -0.04 |
| 282.9 | A | 1, -0.13 |
| 285.7 | A | 0, -0.02 |
| 286.6 | A | 0, -0.04 |
| 319.6 | A | 1, -0.07 |
| 329.9 | A | 6, -0.63 |
| 334.8 | A | 1, -0.08 |
| 336.5 | A | 1, -0.11 |
| 339.1 | A | 4, -0.41 |
| 342.9 | A | 2, -0.26 |
| 347.1 | A | 2, -0.31 |
| 349.3 | A | 2, -0.37 |
| 350.6 | A | 5, -0.50 |
| 353.9 | A | 3, -0.40 |
| 357.8 | A | 1, -0.24 |
| 359.9 | A | 5, -0.66 |
| 361.7 | A | 5, -0.59 |
| 364.7 | A | 6, -0.71 |
| 366.9 | A | 1, -0.13 |
| 369.6 | A | 4, -0.57 |
| 374.1 | A | 9, -1.23* |
| 374.9 | A | 13, -1.38* |
| 377.5 | A | 1, -0.14 |
| 378.3 | A | 13, -1.60 |
| 381.8 | A | 14, -1.76 |
| 383.9 | A | 12, -1.33 |
| 388.4 | A | 4, -0.44 |
| 393.4 | A | 2, -0.18 |
| 396.0 | A | 2, -0.28 |
| 406.1 | A | 2, -0.22 |
| 413.5 | A | 2, -0.26 |
| 432.0 | A | 0, -0.02 |
| 441.9 | A | 0, -0.01 |
| 454.8 | A | 0, -0.01 |
| 462.1 | A | 0, -0.02 |
| 468.4 | A | 0, -0.04 |
| 480.6 | A | 0, -0.02 |
| 481.3 | A | 0, -0.01 |
| 510.1 | A | 0, -0.05 |
| 518.5 | A | 0, -0.01 |
| 533.9 | A | 0, -0.01 |
| 544.2 | A | 0, -0.01 |
| 556.2 | A | 0, -0.02 |
| 597.1 | A | 0, -0.01 |
| 600.0 | A | 0, -0.01 |
| 648.7 | A | 0, 0.00 |
| 663.4 | A | 0, -0.01 |
| 677.1 | A | 0, 0.00 |
| 685.9 | A | 0, -0.02 |
| 714.7 | A | 0, -0.01 |
| 721.5 | A | 0, -0.03 |
| 743.9 | A | 0, 0.00 |
| 748.0 | A | 0, -0.03 |
| 759.4 | A | 0, -0.05 |
| 762.3 | A | 0, -0.05 |
| 767.1 | A | 3, -0.79 |
| 771.6 | A | 0, -0.05 |
| 784.1 | A | 0, 0.00 |
| 785.4 | A | 0, -0.01 |
| 924.3 | A | 46, -13.25 |
| 997.0 | A | 50, -15.65 |
| 1012.1 | A | 50, -16.01 |
| 1021.8 | A | 51, -16.40 |
| 1032.6 | A | 50, -16.43 |
| 1043.3 | A | 51, -16.77 |

For a small change of mass, or a mode that the element dominates, and unless the mode mixes with a near one of its own symmetry, a shift is close to ω[√(1 − s(1 − m/m′)) − 1], where m and m′ are the two masses and s is the element's share of the kinetic energy. That is exact for a diatomic molecule, and for any mode to first order in the change of mass. For the mode at 1043 cm⁻¹ (A) with ³⁰Si that is 1043.3 × [√(1 − 0.507 × 0.0630) − 1] = -16.81 cm⁻¹, against -16.77 from the whole matrix. The shifts are harmonic, and leave out the change of volume and the disorder of a mixture of isotopes.

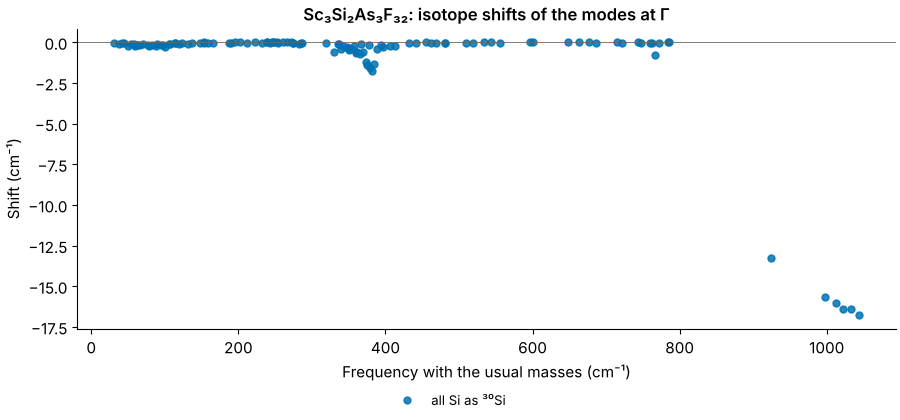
How far each real mode at Γ of polymorph S1 of Sc3Si2As3F32 moves when all atoms of one element are given another isotope's mass.
